# The statistical mechanics of Sr2SnB12O21

The nominal charges in Sr2SnB12O21 are Sr +2, Sn +2, B +3 and O -2. This works out the orderings within each of its polymorphs, which polymorph is lowest at each temperature, and whether it would split into other compounds. These energies come from a learned interatomic potential, not from DFT, and are for static structures at zero pressure. Heights are in meV per atom above the lowest state that the search found. A structure is given by its space group, its conventional cell in Å and degrees, and one atom of each site, with its Wyckoff position and fractional coordinates. Wave vectors and meshes refer to the primitive cell that was calculated, which isn't always the one printed. An atom's neighbours are those within 1.2 times the distance of its nearest, with each distance scaled by the two atoms' covalent radii, and any within the sum of those radii.

## Exchanges

The energy in eV to exchange two atoms and relax, from the cheapest to the dearest exchange tried:
In S1, in a cell of 36 atoms: B with Sn, 4.54 to 9.66; Sr with Sn, 0.00.
In S2, in a cell of 36 atoms: B with Sn, 3.99 to 7.22; Sr with Sn, 0.11 to 0.40.
In S3, in a cell of 36 atoms: B with Sn, 2.51 to 8.77; Sr with Sn, 0.23 to 0.28.

## Framework F1

Framework F1 was taken from state S1. In its cell of 36 atoms, Sr and Sn share sites, which gives 3 arrangements. With the shared sites taken as alike it has space group P1, and 3 symmetry operations map the cell on itself. Symmetry leaves 1 distinct ones, and all were relaxed.

The lowest ordering of F1:
P1; a 6.110, b 6.167, c 8.608, α 78.4, β 71.4, γ 89.1
Sr 0.359 0.809 0.388
Sr 0.692 0.474 0.721
Sn 0.996 0.156 0.041
B 0.847 0.627 0.326
B 0.494 0.000 0.701
B 0.864 0.000 0.438
B 0.232 0.611 0.081
B 0.510 0.959 0.992
B 0.161 0.335 0.368
B 0.527 0.334 0.106
B 0.893 0.941 0.747
B 0.181 0.295 0.658
B 0.831 0.670 0.034
B 0.195 0.667 0.774
B 0.564 0.276 0.413
O 0.666 0.465 0.440
O 0.065 0.502 0.251
O 0.775 0.739 0.188
O 0.092 0.681 0.960
O 0.894 0.773 0.423
O 0.422 0.779 0.705
O 0.039 0.772 0.690
O 0.338 0.797 0.107
O 0.731 0.833 0.917
O 0.448 0.076 0.852
O 0.756 0.011 0.627
O 0.572 0.109 0.084
O 0.117 0.415 0.519
O 0.704 0.104 0.357
O 0.995 0.136 0.772
O 0.089 0.114 0.379
O 0.395 0.169 0.585
O 0.425 0.345 0.291
O 0.222 0.437 0.761
O 0.760 0.446 0.036
O 0.378 0.443 0.021
Sr has 10 O at 2.48–2.87 Å; Sn has 5 O at 2.28–2.70 Å (uncounted ones from 2.79); B has 4 O at 1.41–1.57 Å.
Volume 8.36 Å³/atom. Energy 0.0 meV/atom.

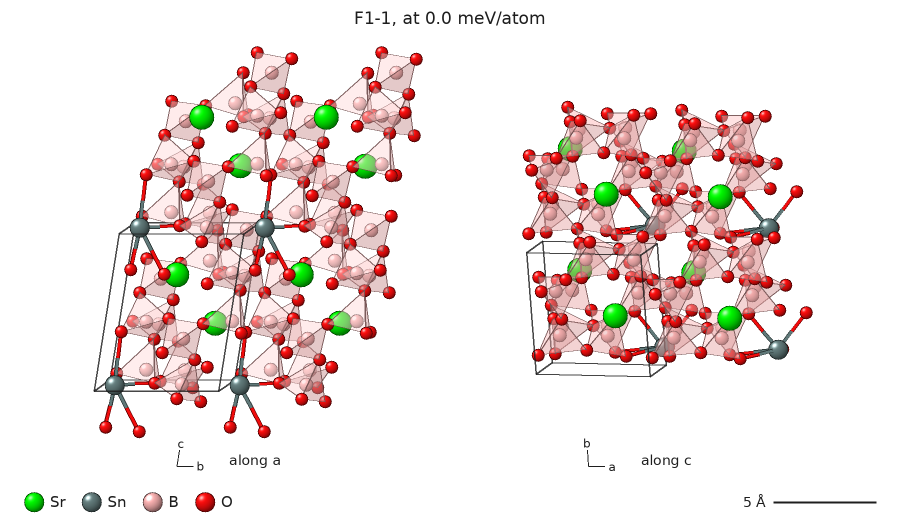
F1-1, at 0.0 meV/atom, seen along a (left) and along c (right), with its conventional cell outlined. Polyhedra are drawn round B, and the bonds of Sr are left out.

The special quasirandom structure of F1, relaxed:
P1; a 6.110, b 6.168, c 8.608, α 78.4, β 71.4, γ 89.1
Sr 0.026 0.141 0.055
Sr 0.693 0.476 0.722
Sn 0.332 0.824 0.373
B 0.844 0.626 0.327
B 0.495 0.002 0.702
B 0.860 0.000 0.440
B 0.227 0.607 0.081
B 0.515 0.962 0.992
B 0.165 0.337 0.368
B 0.528 0.334 0.108
B 0.897 0.943 0.747
B 0.180 0.293 0.660
B 0.828 0.667 0.035
B 0.198 0.667 0.771
B 0.566 0.277 0.415
O 0.672 0.464 0.441
O 0.065 0.500 0.251
O 0.781 0.743 0.186
O 0.089 0.677 0.961
O 0.905 0.775 0.419
O 0.422 0.781 0.713
O 0.038 0.771 0.691
O 0.328 0.803 0.106
O 0.729 0.835 0.919
O 0.451 0.082 0.853
O 0.759 0.012 0.625
O 0.556 0.104 0.095
O 0.108 0.405 0.522
O 0.711 0.109 0.355
O 0.000 0.132 0.774
O 0.094 0.112 0.370
O 0.399 0.169 0.585
O 0.425 0.348 0.294
O 0.228 0.440 0.757
O 0.756 0.446 0.039
O 0.373 0.439 0.024
Sr has 10 O at 2.48–2.87 Å; Sn has 5 O at 2.28–2.71 Å (uncounted ones from 2.80); B has 4 O at 1.41–1.57 Å.
Volume 8.36 Å³/atom. Energy 0.0 meV/atom.

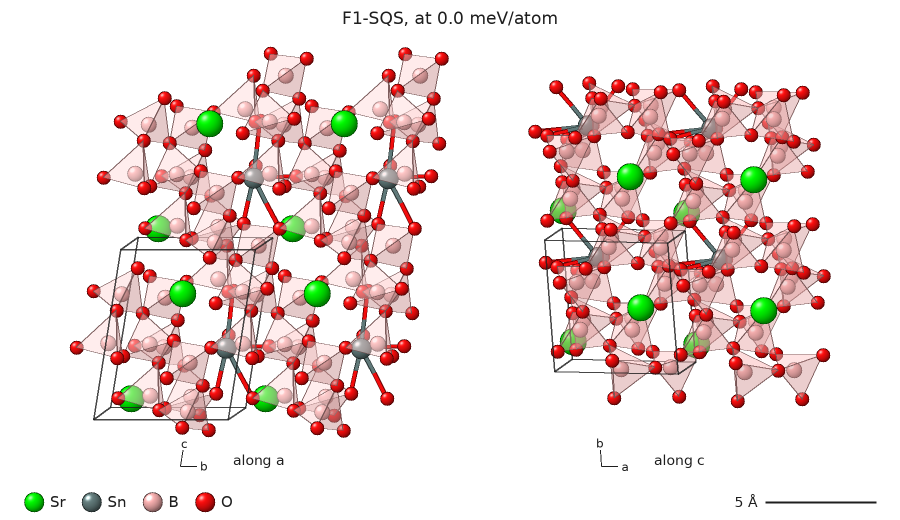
F1-SQS, at 0.0 meV/atom, seen along a (left) and along c (right), with its conventional cell outlined. Polyhedra are drawn round B, and the bonds of Sr are left out.

## Framework F2

Framework F2 was taken from state S2. In its cell of 36 atoms, Sr and Sn share sites, which gives 3 arrangements. With the shared sites taken as alike it has space group P1, and 1 symmetry operations map the cell on itself. Symmetry leaves 3 distinct ones, and all were relaxed.

At 300 K, kT = 0.02585 eV. For F2, the 3 largest terms g exp(−ΔE/kT), with ΔE in eV for the cell of 36 atoms above its lowest ordering, and g the number of arrangements that an ordering stands for:
1 × exp(−0.0000/0.02585) = 1
1 × exp(−0.1122/0.02585) = 0.01303
1 × exp(−0.4029/0.02585) = 1.706e-07
Z = 1.013, so F = −kT ln Z = -0.0003 eV for the cell, or -0.01 meV/atom. The mean ΔE is 0.0014 eV, so S = ln Z + ⟨ΔE⟩/kT = 0.013 + 0.056 = 0.069 k for the cell, against ln 3 = 1.099 k for a random arrangement.

At 900 K, kT = 0.07756 eV. For F2, the 3 largest terms g exp(−ΔE/kT), with ΔE in eV for the cell of 36 atoms above its lowest ordering, and g the number of arrangements that an ordering stands for:
1 × exp(−0.0000/0.07756) = 1
1 × exp(−0.1122/0.07756) = 0.2353
1 × exp(−0.4029/0.07756) = 0.005546
Z = 1.241, so F = −kT ln Z = -0.0167 eV for the cell, or -0.46 meV/atom. The mean ΔE is 0.0231 eV, so S = ln Z + ⟨ΔE⟩/kT = 0.216 + 0.298 = 0.513 k for the cell, against ln 3 = 1.099 k for a random arrangement.

For F2 against temperature: the mean energy and the free energy of the arrangements (meV/atom above the lowest state, without vibrations), their entropy and heat capacity (k per atom), the lowest ordering's share, and the Warren–Cowley parameters of nearest shared sites (Sr-Sn), which are negative where unlike neighbours are commoner than by chance. Where the atoms' sizes differ much, that shell can miss the longer bonds, and since the parameters are normalised by the overall composition they can then pass their usual bounds. An ordering's symmetry copies count as arrangements here. A random arrangement's entropy is 0.031 k per atom.
100 K: E +24.5, F +24.5, S 0.000, C 0.000, lowest 100%, α -0.50
200 K: E +24.5, F +24.5, S 0.000, C 0.002, lowest 100%, α -0.50
300 K: E +24.5, F +24.5, S 0.002, C 0.007, lowest 99%, α -0.50
450 K: E +24.6, F +24.4, S 0.006, C 0.012, lowest 95%, α -0.50
600 K: E +24.8, F +24.3, S 0.009, C 0.013, lowest 90%, α -0.50
750 K: E +24.9, F +24.2, S 0.012, C 0.012, lowest 85%, α -0.50
900 K: E +25.1, F +24.0, S 0.014, C 0.012, lowest 81%, α -0.50
1050 K: E +25.3, F +23.8, S 0.016, C 0.012, lowest 77%, α -0.50
1200 K: E +25.4, F +23.6, S 0.018, C 0.011, lowest 74%, α -0.50
1500 K: E +25.7, F +23.1, S 0.020, C 0.011, lowest 68%, α -0.50
1800 K: E +26.0, F +22.5, S 0.022, C 0.010, lowest 64%, α -0.50

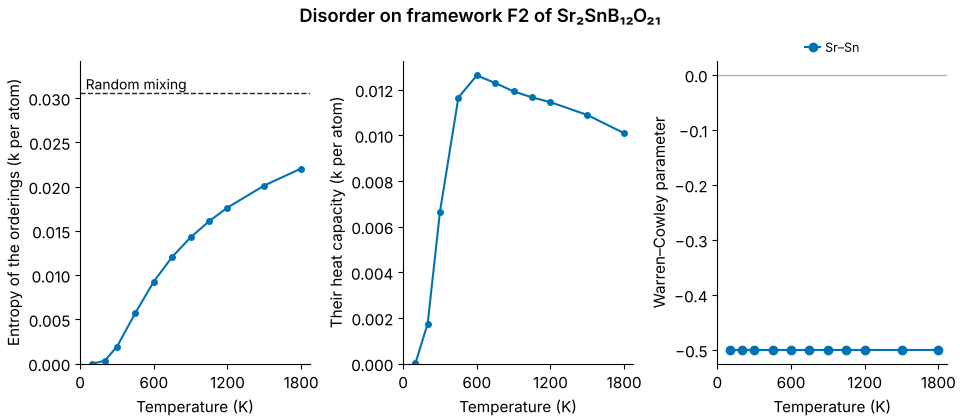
The orderings of framework F2 in equilibrium, without vibrations. Their entropy is 0.002 k per atom at 300 K and 0.014 at 900 K, against 0.031 for random mixing. A negative Warren–Cowley parameter means that unlike neighbours are commoner than by chance.

The lowest ordering of F2:
P1; a 6.501, b 6.577, c 9.571, α 87.9, β 89.7, γ 60.5
Sr 0.044 0.524 0.498
Sr 0.475 0.089 0.158
Sn 0.511 0.655 0.802
B 0.127 0.780 0.170
B 0.942 0.759 0.844
B 0.869 0.158 0.819
B 0.953 0.217 0.176
B 0.156 0.012 0.447
B 0.716 0.190 0.484
B 0.509 0.972 0.539
B 0.111 0.396 0.856
B 0.570 0.552 0.191
B 0.488 0.627 0.450
B 0.896 0.599 0.099
B 0.514 0.106 0.783
O 0.647 0.234 0.765
O 0.395 0.103 0.659
O 0.594 0.639 0.322
O 0.085 0.574 0.747
O 0.337 0.208 0.893
O 0.722 0.287 0.183
O 0.689 0.864 0.826
O 0.915 0.784 0.172
O 0.036 0.372 0.173
O 0.583 0.715 0.561
O 0.513 0.397 0.483
O 0.222 0.783 0.452
O 0.335 0.580 0.165
O 0.651 0.659 0.083
O 0.014 0.582 0.965
O 0.720 0.982 0.495
O 0.322 0.081 0.426
O 0.919 0.338 0.829
O 0.132 0.988 0.176
O 0.929 0.192 0.468
O 0.014 0.933 0.862
Sr has 7 or 8 O at 2.46–2.89 Å (uncounted ones from 2.96); Sn has 4 O at 2.21–2.49 Å; B has 3 or 4 O at 1.34–1.52 Å.
Volume 9.89 Å³/atom. Energy +24.5 meV/atom.

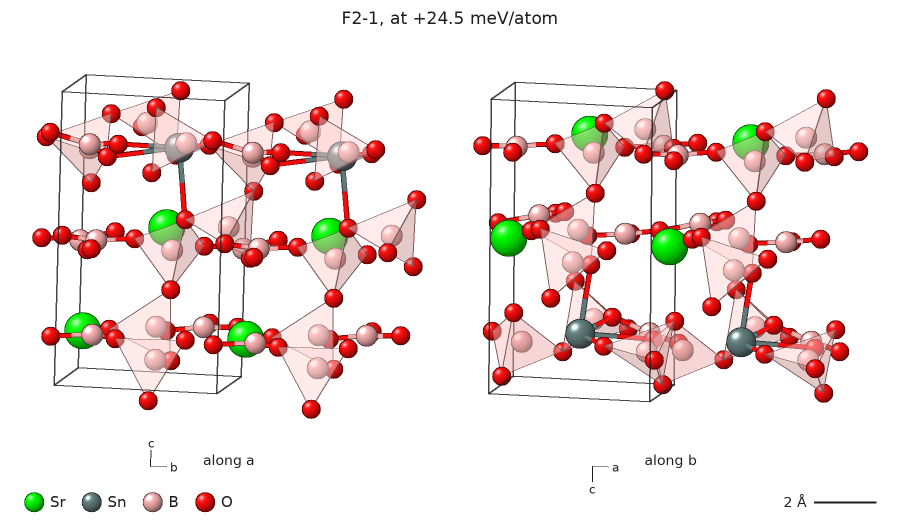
F2-1, at +24.5 meV/atom, seen along a (left) and along b (right), with its conventional cell outlined. Polyhedra are drawn round B where four to nine neighbours enclose it, and the bonds of Sr are left out.

The special quasirandom structure of F2, relaxed:
P1; a 6.509, b 6.585, c 9.549, α 88.7, β 89.7, γ 60.4
Sr 0.132 0.348 0.187
Sr 0.552 0.474 0.505
Sn 0.573 0.904 0.856
B 0.930 0.198 0.839
B 0.703 0.256 0.155
B 0.036 0.854 0.177
B 0.189 0.762 0.827
B 0.152 0.989 0.554
B 0.887 0.813 0.520
B 0.463 0.036 0.455
B 0.508 0.620 0.138
B 0.133 0.434 0.817
B 0.103 0.374 0.554
B 0.513 0.387 0.900
B 0.624 0.915 0.210
O 0.886 0.776 0.223
O 0.490 0.914 0.327
O 0.224 0.364 0.681
O 0.667 0.449 0.247
O 0.551 0.808 0.094
O 0.027 0.694 0.838
O 0.562 0.152 0.173
O 0.721 0.195 0.835
O 0.425 0.605 0.818
O 0.279 0.288 0.441
O 0.894 0.603 0.521
O 0.990 0.218 0.558
O 0.939 0.396 0.856
O 0.333 0.318 0.919
O 0.602 0.427 0.032
O 0.685 0.022 0.502
O 0.388 0.914 0.559
O 0.264 0.682 0.166
O 0.141 0.990 0.830
O 0.100 0.811 0.541
O 0.956 0.085 0.143
Sr has 7 O at 2.44–2.83 Å; Sn has 6 O at 2.37–2.62 Å; B has 3 or 4 O at 1.34–1.53 Å.
Volume 9.88 Å³/atom. Energy +35.6 meV/atom.

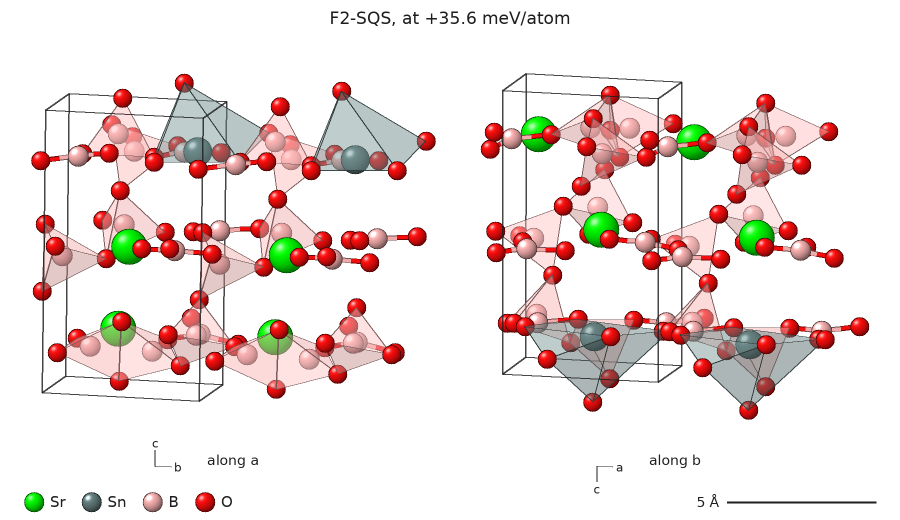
F2-SQS, at +35.6 meV/atom, seen along a (left) and along b (right), with its conventional cell outlined. Polyhedra are drawn round Sn and B where four to nine neighbours enclose it, and the bonds of Sr are left out.

## Framework F3

Framework F3 was taken from state S3. In its cell of 36 atoms, Sr and Sn share sites, which gives 3 arrangements. With the shared sites taken as alike it has space group P1, and 1 symmetry operations map the cell on itself. Symmetry leaves 3 distinct ones, and all were relaxed.

At 300 K, kT = 0.02585 eV. For F3, the 3 largest terms g exp(−ΔE/kT), with ΔE in eV for the cell of 36 atoms above its lowest ordering, and g the number of arrangements that an ordering stands for:
1 × exp(−0.0000/0.02585) = 1
1 × exp(−0.2257/0.02585) = 0.0001615
1 × exp(−0.2787/0.02585) = 2.079e-05
Z = 1, so F = −kT ln Z = 0.0000 eV for the cell, or 0.00 meV/atom. The mean ΔE is 0.0000 eV, so S = ln Z + ⟨ΔE⟩/kT = 0.000 + 0.002 = 0.002 k for the cell, against ln 3 = 1.099 k for a random arrangement.

At 900 K, kT = 0.07756 eV. For F3, the 3 largest terms g exp(−ΔE/kT), with ΔE in eV for the cell of 36 atoms above its lowest ordering, and g the number of arrangements that an ordering stands for:
1 × exp(−0.0000/0.07756) = 1
1 × exp(−0.2257/0.07756) = 0.05445
1 × exp(−0.2787/0.07756) = 0.0275
Z = 1.082, so F = −kT ln Z = -0.0061 eV for the cell, or -0.17 meV/atom. The mean ΔE is 0.0184 eV, so S = ln Z + ⟨ΔE⟩/kT = 0.079 + 0.238 = 0.317 k for the cell, against ln 3 = 1.099 k for a random arrangement.

For F3 against temperature: the mean energy and the free energy of the arrangements (meV/atom above the lowest state, without vibrations), their entropy and heat capacity (k per atom), the lowest ordering's share, and the Warren–Cowley parameters of nearest shared sites (Sr-Sn), which are negative where unlike neighbours are commoner than by chance. Where the atoms' sizes differ much, that shell can miss the longer bonds, and since the parameters are normalised by the overall composition they can then pass their usual bounds. An ordering's symmetry copies count as arrangements here. A random arrangement's entropy is 0.031 k per atom.
100 K: E +27.1, F +27.1, S 0.000, C 0.000, lowest 100%, α -0.80
200 K: E +27.1, F +27.1, S 0.000, C 0.000, lowest 100%, α -0.80
300 K: E +27.1, F +27.1, S 0.000, C 0.000, lowest 100%, α -0.80
450 K: E +27.1, F +27.1, S 0.001, C 0.004, lowest 100%, α -0.80
600 K: E +27.2, F +27.0, S 0.003, C 0.010, lowest 98%, α -0.79
750 K: E +27.3, F +27.0, S 0.006, C 0.016, lowest 96%, α -0.78
900 K: E +27.6, F +26.9, S 0.009, C 0.019, lowest 92%, α -0.77
1050 K: E +27.8, F +26.8, S 0.012, C 0.021, lowest 89%, α -0.75
1200 K: E +28.1, F +26.6, S 0.015, C 0.021, lowest 85%, α -0.73
1500 K: E +28.6, F +26.1, S 0.019, C 0.018, lowest 78%, α -0.70
1800 K: E +29.0, F +25.6, S 0.022, C 0.015, lowest 71%, α -0.67

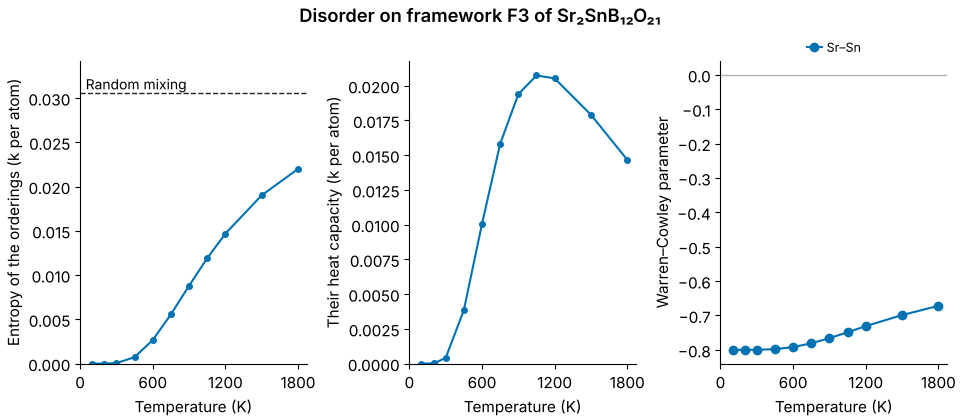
The orderings of framework F3 in equilibrium, without vibrations. Their entropy is 0.000 k per atom at 300 K and 0.009 at 900 K, against 0.031 for random mixing. A negative Warren–Cowley parameter means that unlike neighbours are commoner than by chance.

The lowest ordering of F3:
P1; a 6.527, b 6.535, c 9.456, α 91.8, β 90.5, γ 119.1
Sr 0.387 0.385 0.171
Sr 0.998 0.317 0.523
Sn 0.483 0.897 0.821
B 0.886 0.983 0.209
B 0.043 0.336 0.888
B 0.000 0.973 0.784
B 0.059 0.718 0.170
B 0.875 0.710 0.493
B 0.333 0.960 0.479
B 0.468 0.404 0.531
B 0.825 0.539 0.820
B 0.491 0.907 0.208
B 0.550 0.801 0.471
B 0.818 0.281 0.136
B 0.386 0.319 0.795
O 0.416 0.555 0.440
O 0.385 0.430 0.669
O 0.489 0.931 0.367
O 0.032 0.538 0.829
O 0.615 0.341 0.832
O 0.565 0.126 0.146
O 0.287 0.392 0.909
O 0.945 0.211 0.249
O 0.851 0.517 0.165
O 0.927 0.137 0.772
O 0.477 0.913 0.589
O 0.802 0.874 0.481
O 0.659 0.820 0.182
O 0.265 0.717 0.157
O 0.910 0.244 0.009
O 0.326 0.169 0.472
O 0.722 0.483 0.526
O 0.827 0.748 0.798
O 0.067 0.934 0.190
O 0.098 0.753 0.474
O 0.233 0.047 0.781
Sr has 8 O at 2.48–2.78 Å; Sn has 4 O at 2.20–2.59 Å; B has 3 or 4 O at 1.35–1.56 Å.
Volume 9.78 Å³/atom. Energy +27.1 meV/atom.

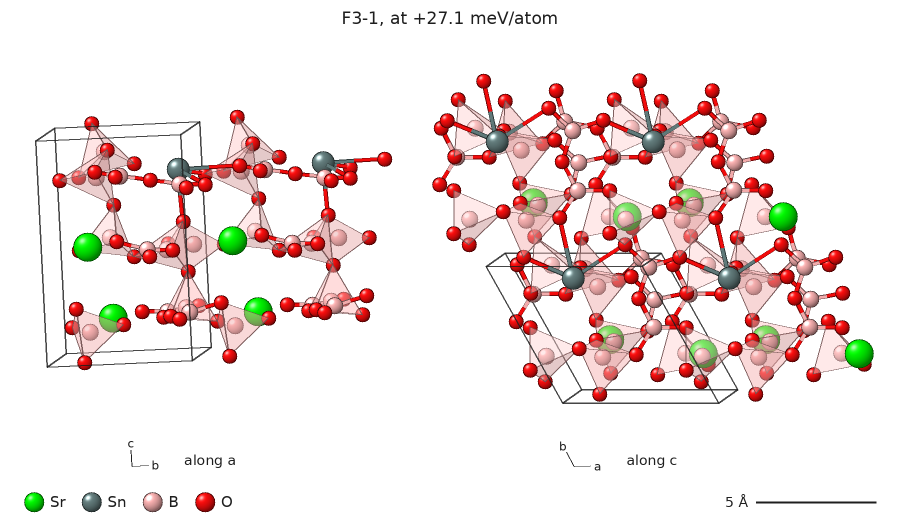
F3-1, at +27.1 meV/atom, seen along a (left) and along c (right), with its conventional cell outlined. Polyhedra are drawn round B where four to nine neighbours enclose it, and the bonds of Sr are left out.

The special quasirandom structure of F3, relaxed:
P1; a 6.527, b 6.543, c 9.451, α 91.1, β 92.1, γ 119.5
Sr 0.636 0.617 0.824
Sr 0.107 0.505 0.152
Sn 0.669 0.971 0.474
B 0.037 0.122 0.796
B 0.648 0.958 0.115
B 0.007 0.998 0.212
B 0.303 0.950 0.830
B 0.284 0.119 0.507
B 0.040 0.659 0.523
B 0.592 0.522 0.468
B 0.440 0.177 0.171
B 0.112 0.516 0.797
B 0.192 0.444 0.531
B 0.738 0.188 0.871
B 0.672 0.615 0.199
O 0.445 0.577 0.562
O 0.570 0.617 0.332
O 0.073 0.510 0.642
O 0.439 0.969 0.158
O 0.638 0.385 0.157
O 0.901 0.445 0.870
O 0.577 0.708 0.091
O 0.806 0.060 0.763
O 0.504 0.159 0.836
O 0.840 0.064 0.235
O 0.088 0.520 0.418
O 0.120 0.192 0.524
O 0.201 0.350 0.824
O 0.304 0.745 0.847
O 0.770 0.103 0.003
O 0.827 0.661 0.532
O 0.504 0.270 0.464
O 0.230 0.177 0.192
O 0.086 0.941 0.812
O 0.243 0.899 0.532
O 0.938 0.768 0.205
Sr has 8 or 9 O at 2.50–2.87 Å; Sn has 8 O at 2.43–2.80 Å; B has 3 or 4 O at 1.34–1.58 Å.
Volume 9.75 Å³/atom. Energy +33.3 meV/atom.

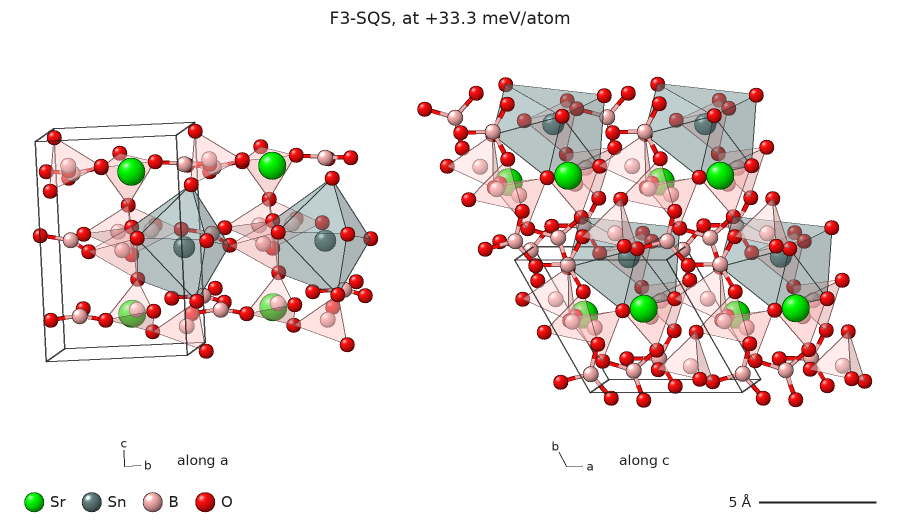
F3-SQS, at +33.3 meV/atom, seen along a (left) and along c (right), with its conventional cell outlined. Polyhedra are drawn round Sn and B where four to nine neighbours enclose it, and the bonds of Sr are left out.

## Competing phases

89 phases of these elements were relaxed in the same potential. They are known or predicted structures, some with an element swapped. The lowest mixture of them with the composition Sr2SnB12O21, by shares of the atoms, with formation energies in eV per atom:
0.3333 of SnB4O7 (Pmn21), -2.4787
0.6667 of SrB4O7 (Pmn21), -2.9403
The mixture's formation energy is -2.7864 and that of the lowest state of Sr2SnB12O21 is -2.7750 eV per atom, so the crystal lies 11.4 meV/atom above the mixture at 0 K, without zero-point energy. At 0 K in this potential, Sr2SnB12O21 is unstable against decomposition into SnB4O7 and SrB4O7. A competing phase that the list lacks would raise that height.

Other phases, with the space group that each started in, its formation energy in eV per atom and its height in meV per atom above that mixture's plane, which isn't unique, as the mixture has fewer phases than elements:
B2O3 (Cmc21) -2.651, 0
Sn (Fd-3m) 0.000, 0
B2O3 (P3121) -2.640, +11
Sn3B4O9 (P21/c) -2.227, +36
Sn (I41/amd) 0.037, +36
Sr4B14O25 (Cmc21) -2.929, +45
Sn (Pm-3n) 0.063, +63
Sn2B2O5 (P1) -2.115, +76
Sn (I4/mmm) 0.085, +85
SrB2O4 (P21/c) -3.035, +112
SrB2O4 (Pbcn) -3.011, +135
SrSnB2O6 (R-3) -2.713, +136
SnO (P4/nmm) -1.430, +186
SnO (Cmce) -1.430, +186
Sn5O6 (P21/c) -1.571, +192
SnO2 (P42/mnm) -1.961, +194
SnO2 (Pnnm) -1.961, +194
SnO2 (Imma) -1.961, +194
SnO (Pca21) -1.421, +195
SnO2 (Pbcn) -1.950, +205
Sn3O4 (P42/mbc) -1.638, +210
Sn3O4 (Pbam) -1.638, +210
Sn2O3 (R-3) -1.689, +251
Sr2B2O5 (P21/c) -3.116, +306
Sr2B2O5 (P-1) -3.107, +315
Sr7SnB6O18 (R-3) -3.043, +321
Sr3B2O6 (R-3c) -3.185, +412
Sr2Sn3O8 (C2/m) -2.403, +438
Sr3B2O6 (Pnnm) -3.124, +474
SrSnO3 (Pnma) -2.573, +475
SrSnO3 (Imma) -2.569, +479
SrSnO3 (I4/mcm) -2.566, +481
Sr4Sn3O10 (I4/mmm) -2.618, +587
Sr3Sn2O7 (Cmcm) -2.661, +609
Sr2SnO4 (P42/ncm) -2.727, +703
Sr2SnO4 (Pccn) -2.727, +703
Sr2SnO4 (Cmce) -2.726, +704
SrSn4 (Cmcm) -0.346, +761
SrBO3 (Pnma) -2.603, +800
SrSn3 (R-3m) -0.432, +953
SrSn3 (P63/mmc) -0.429, +956
Sr4SnO6 (R-3c) -2.819, +959
B6O (R-3m) -0.770, +1216
SrSn2 (P63mc) -0.589, +1257
SrSn2 (P-3m1) -0.576, +1270
SrSn2 (Pnma) -0.545, +1301
B36O5 (P-1) -0.641, +1315
SrO (Fm-3m) -3.050, +1336
B84O11 (P1) -0.605, +1342
B8O (P21/m) -0.577, +1363
B8O (Cm) -0.577, +1363
B8O (Pm) -0.576, +1364
SrO (Cmcm) -3.009, +1377
Sr3Sn5 (Cmcm) -0.631, +1446
Sr2Sn3 (P4/mbm) -0.619, +1597
Sr3Sn4 (Cmcm) -0.646, +1728
B (R-3m) 0.000, +1779
B (Pnnm) 0.027, +1805
SrB6 (Pm-3m) -0.495, +1821
SrO2 (C2/c) -2.176, +1826
B (R-3m) 0.051, +1829
SrO2 (I4/mmm) -2.169, +1832
SrO2 (C2/c) -2.169, +1833
SrO2 (Pnma) -2.159, +1843
B (P42/nnm) 0.135, +1914
SrSn (Cmcm) -0.771, +1999
SrSn (Pnma) -0.755, +2015
Sr3SnO (Pm-3m) -1.703, +2267
Sr5Sn4 (C2/m) -0.729, +2348
Sr5Sn4 (Pnma) -0.712, +2365
Sr3Sn2 (P43212) -0.710, +2613
Sr9Sn3O2 (P-3m1) -1.319, +2704
Sr5Sn3 (I4/mcm) -0.725, +2736
Sr5Sn3 (P63/mcm) -0.653, +2808
Sr9Sn5 (R-3) -0.698, +2862
Sr2Sn (Pnma) -0.714, +2979
Sr2Sn (Fm-3m) -0.688, +3004
Sr2Sn (P63/mmc) -0.675, +3017
O2 (C2/m) 0.000, +3233
O2 (P41212) 0.001, +3233
Sr5Sn2 (C2/c) -0.555, +3401
Sr (Fm-3m) 0.000, +5539
Sr (P63/mmc) 0.002, +5541
Sr (P63/mmc) 0.004, +5543
Sr (Im-3m) 0.014, +5553

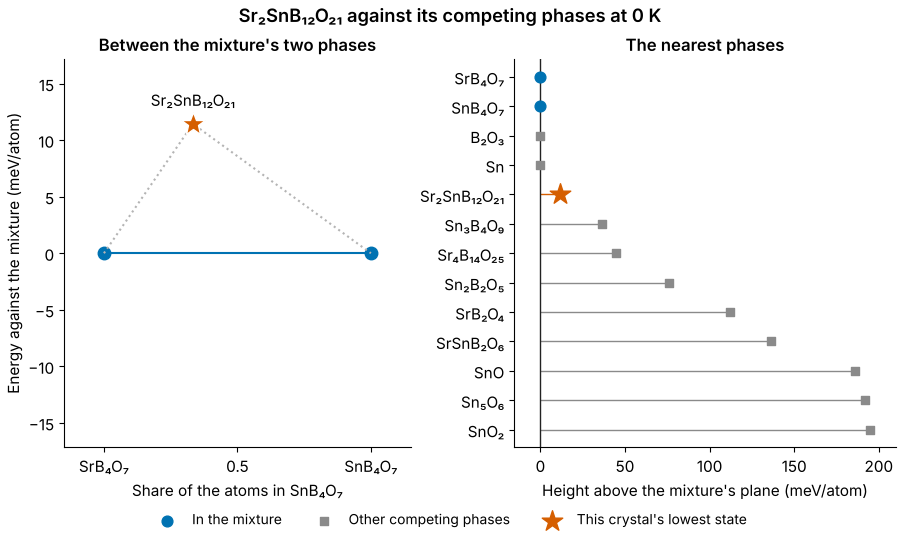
At 0 K the lowest state of Sr2SnB12O21 lies 11.4 meV/atom above the lowest mixture of the competing phases that were tried, which by shares of the atoms is 67% SrB4O7 and 33% SnB4O7. On the right, the lowest form of each nearby phase is set against a plane through the mixture's energies. With fewer phases than elements that plane isn't unique, so the other phases' heights depend on its choice.

## The polymorphs against temperature

A polymorph is one ordered structure, or one framework with all its orderings, and states of nearly the same structure count as one. Its free energy is its static energy, with the free energy of its own orderings if it has any, plus harmonic vibrations, which for a framework are interpolated between those of up to three orderings. The symmetry copies of a framework's lowest ordering don't count as entropy in it, though some may remain where its symmetry wasn't found. Polymorphs don't mix: at each temperature the crystal takes the one of lowest free energy. The harmonic estimate flatters floppy frameworks, above all when hot, and knows nothing of melting. Orderings are worked out for only a few frameworks at most, so any other polymorph has no entropy of mixing, and its free energy is an upper bound.

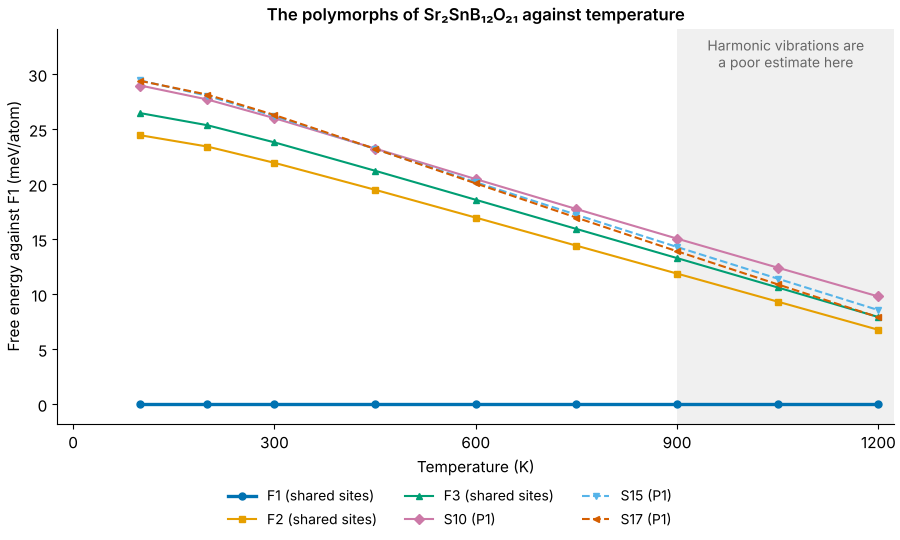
The free energies of the 6 polymorphs that come nearest to the lowest at some temperature up to 900 K, each with harmonic vibrations and any orderings of its own. The lowest is F1 from 100 to 900 K. The next is F2 at 300 K, 21.9 meV/atom higher, and F2 at 900 K, 11.9 meV/atom higher. Dashed lines are rough: S15 and S17 owe much to soft modes, where the harmonic estimate is poor.

